# Infrared spectrum and reflectivity: Ba2AuF7, polymorph S1

The nominal charges in Ba2AuF7 are Ba +2, Au +3 and F -1.

## The lines

A vibration absorbs infrared light if it moves charge. Its dipole p is the sum over the atoms of the Born charge times the mass-weighted eigenvector over the root of the mass. The modes are from r²SCAN+rVV10 and the Born charges from r²SCAN, both in our DFT code. A line's strength, averaged over directions, is 974.88 |p|² in km/mol of cells, with p in e/√amu. For the strongest, at 226 cm⁻¹ (Bu), that is 974.88 × 0.73551 = 717.0 km/mol, or 358.5 for each of the cell's 2 formula units.

| cm⁻¹ | µm | Symmetry | Strength (km/mol per formula unit) | Share of all (%) | Share along x, y, z (%) | Kinetic energy and motion |
| --- | --- | --- | --- | --- | --- | --- |
| 61.1 | 163.7 | Au (∥ b) | 9.48 | 0.5 | 0 100 0 | Au 40%, Ba 37%, F 23% |
| 62.1 | 161.1 | Bu (⊥ b) | 4.32 | 0.2 | 2 0 98 | Au 44%, Ba 36%, F 20% |
| 91.9 | 108.8 | Bu (⊥ b) | 19.6 | 1.0 | 86 0 14 | Au 43%, Ba 41%, F 17% |
| 94.1 | 106.2 | Au (∥ b) | 5.63 | 0.3 | 0 100 0 | F 92%; turns AuF₄ groups |
| 104.0 | 96.1 | Bu (⊥ b) | 3.00 | 0.2 | 0 0 100 | Ba 87% |
| 105.2 | 95.1 | Au (∥ b) | 5.48 | 0.3 | 0 100 0 | F 80%, Ba 18%; turns AuF₄ groups |
| 117.3 | 85.2 | Bu (⊥ b) | 6.13 | 0.3 | 82 0 18 | Ba 88% |
| 126.3 | 79.2 | Au (∥ b) | 6.39 | 0.3 | 0 100 0 | Ba 76%, F 23% |
| 132.8 | 75.3 | Bu (⊥ b) | 6.73 | 0.4 | 3 0 97 | F 89%; turns AuF₄ groups |
| 147.1 | 68.0 | Au (∥ b) | 269 | 14.2 | 0 100 0 | F 90% |
| 159.7 | 62.6 | Bu (⊥ b) | 49.9 | 2.6 | 99 0 1 | F 96% |
| 180.1 | 55.5 | Bu (⊥ b) | 67.0 | 3.5 | 1 0 99 | F 85% |
| 193.5 | 51.7 | Au (∥ b) | 2.00 | 0.1 | 0 100 0 | F 99% |
| 204.8 | 48.8 | Au (∥ b) | 69.4 | 3.7 | 0 100 0 | F 96% |
| 225.3 | 44.4 | Au (∥ b) | 4.53 | 0.2 | 0 100 0 | F 99%; bends AuF₄ groups |
| 226.2 | 44.2 | Bu (⊥ b) | 359 | 18.9 | 9 0 91 | F 87% |
| 234.3 | 42.7 | Bu (⊥ b) | 127 | 6.7 | 100 0 0 | F 83%; bends AuF₄ groups |
| 247.7 | 40.4 | Au (∥ b) | 11.5 | 0.6 | 0 100 0 | F 92%; bends AuF₄ groups |
| 248.3 | 40.3 | Bu (⊥ b) | 47.6 | 2.5 | 63 0 37 | F 98%; bends AuF₄ groups |
| 264.0 | 37.9 | Bu (⊥ b) | 55.3 | 2.9 | 78 0 22 | F 92% |
| 274.6 | 36.4 | Bu (⊥ b) | 128 | 6.7 | 57 0 43 | F 90%; bends AuF₄ groups |
| 303.8 | 32.9 | Bu (⊥ b) | 111 | 5.9 | 98 0 2 | F 94% |
| 341.9 | 29.2 | Bu (⊥ b) | 1.14 | 0.1 | 85 0 15 | F 99% |
| 541.5 | 18.5 | Au (∥ b) | 30.0 | 1.6 | 0 100 0 | F 98%; stretches Au–F out of phase |
| 578.1 | 17.3 | Bu (⊥ b) | 38.2 | 2.0 | 54 0 46 | F 98%; stretches Au–F symmetrically |
| 580.0 | 17.2 | Au (∥ b) | 251 | 13.2 | 0 100 0 | F 85%, Au 15%; stretches Au–F out of phase |
| 610.2 | 16.4 | Bu (⊥ b) | 212 | 11.1 | 53 0 47 | F 85%; stretches Au–F out of phase |

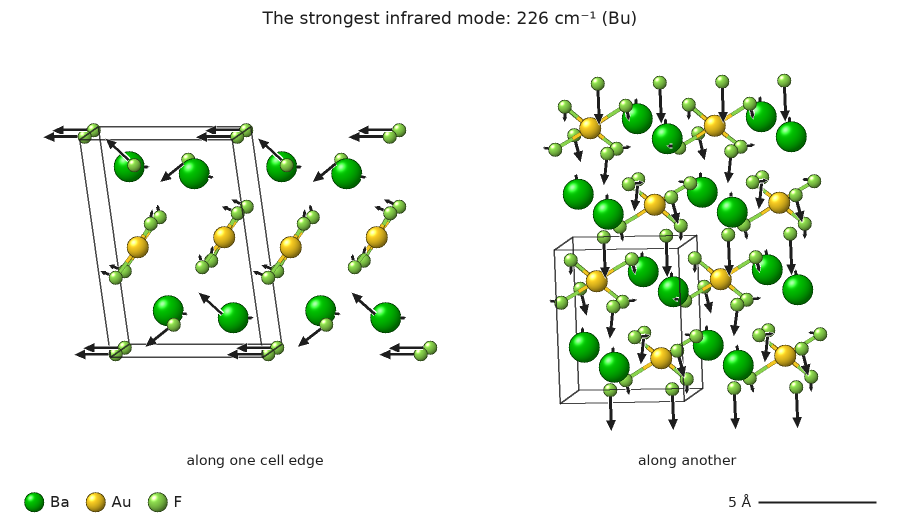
The strongest infrared mode of polymorph S1 of Ba2AuF7, at 226 cm⁻¹ (Bu). Its kinetic energy and motion: F 87%. The arrows give the atoms' displacements, much enlarged and seen along two edges of the cell. Those under 15% of the largest are left out.

## The spectrum

A line's oscillator tensor is S(αβ) = 4π(e²/4πε₀) p(α) p(β)/V, with e²/4πε₀ = 14.400 eV Å and V = 323.83 Å³, times 521.47² to put it in cm⁻². With ε∞, from the permittivity's run, in the last row:

| cm⁻¹ | S xx | yy | zz | yz | xz | xy |
| --- | --- | --- | --- | --- | --- | --- |
| 61.1 | 0 | 2955 | 0 | 0 | 0 | 0 |
| 62.1 | 21 | 0 | 1325 | 0 | -165 | 0 |
| 91.9 | 5267 | 0 | 848 | 0 | 2113 | 0 |
| 94.1 | 0 | 1754 | 0 | 0 | 0 | 0 |
| 104.0 | 2 | 0 | 934 | 0 | -44 | 0 |
| 105.2 | 0 | 1710 | 0 | 0 | 0 | 0 |
| 117.3 | 1563 | 0 | 348 | 0 | 737 | 0 |
| 126.3 | 0 | 1992 | 0 | 0 | 0 | 0 |
| 132.8 | 70 | 0 | 2029 | 0 | 376 | 0 |
| 147.1 | 0 | 83819 | 0 | 0 | 0 | 0 |
| 159.7 | 15397 | 0 | 152 | 0 | 1530 | 0 |
| 180.1 | 264 | 0 | 20615 | 0 | -2333 | 0 |
| 193.5 | 0 | 623 | 0 | 0 | 0 | 0 |
| 204.8 | 0 | 21645 | 0 | 0 | 0 | 0 |
| 225.3 | 0 | 1411 | 0 | 0 | 0 | 0 |
| 226.2 | 10465 | 0 | 101296 | 0 | -32559 | 0 |
| 234.3 | 39506 | 0 | 93 | 0 | -1914 | 0 |
| 247.7 | 0 | 3575 | 0 | 0 | 0 | 0 |
| 248.3 | 9417 | 0 | 5416 | 0 | 7141 | 0 |
| 264.0 | 13386 | 0 | 3843 | 0 | 7172 | 0 |
| 274.6 | 22800 | 0 | 17101 | 0 | 19746 | 0 |
| 303.8 | 33993 | 0 | 734 | 0 | 4993 | 0 |
| 341.9 | 303 | 0 | 53 | 0 | 127 | 0 |
| 541.5 | 0 | 9362 | 0 | 0 | 0 | 0 |
| 578.1 | 6468 | 0 | 5436 | 0 | 5930 | 0 |
| 580.0 | 0 | 78210 | 0 | 0 | 0 | 0 |
| 610.2 | 34914 | 0 | 31021 | 0 | 32910 | 0 |
| ε∞ | 2.611 | 2.687 | 2.588 | 0.000 | 0.197 | 0.000 |

Each line is a damped oscillator, which adds S/(ω₀² − ω² − iγω) to ε∞. A harmonic calculation gives no γ, so for drawing and tabulating the curves it is set to 3 cm⁻¹ plus 2% of ω₀, which is a setting and not a result. The peaks' heights rest on that, and their areas don't. With the complex index N = √ε, the reflectivity at normal incidence is |(N − 1)/(N + 1)|² and the absorption coefficient is 4πω Im N, with ω in cm⁻¹. Where a line is strong enough for its longitudinal frequency to lie well above it compared with the damping, the real part of the permittivity along its polarisation is negative over much of the range between the two, so light of that polarisation is strongly reflected there (a reststrahlen band), with a peak reflectivity that depends on the assumed damping. The permittivity has off-diagonal entries, which mix the polarisations, so these curves from its diagonal are approximate.

| cm⁻¹ | ε xx (real, imaginary) | ε yy (real, imaginary) | ε zz (real, imaginary) | Reflectivity along x, y, z (%) | Mean absorption (cm⁻¹) |
| --- | --- | --- | --- | --- | --- |
| 8 | 6.03, 0.01 | 8.74, 0.02 | 6.37, 0.01 | 17.8 24.5 18.7 | 0.204 |
| 16 | 6.06, 0.01 | 8.83, 0.04 | 6.41, 0.02 | 17.8 24.6 18.8 | 0.853 |
| 24 | 6.11, 0.02 | 9.00, 0.07 | 6.47, 0.03 | 18.0 25.0 19.0 | 2.08 |
| 32 | 6.18, 0.03 | 9.27, 0.10 | 6.58, 0.04 | 18.2 25.5 19.3 | 4.26 |
| 40 | 6.28, 0.04 | 9.71, 0.18 | 6.76, 0.07 | 18.5 26.4 19.8 | 8.46 |
| 48 | 6.42, 0.06 | 10.58, 0.38 | 7.10, 0.15 | 18.8 28.1 20.6 | 19.5 |
| 56 | 6.63, 0.09 | 13.11, 1.82 | 8.02, 0.60 | 19.4 32.5 22.9 | 87.5 |
| 64 | 6.86, 0.17 | 3.96, 4.03 | 4.07, 2.79 | 20.0 20.5 16.6 | 431 |
| 72 | 7.38, 0.22 | 7.74, 0.62 | 5.74, 0.31 | 21.3 22.3 17.0 | 65.1 |
| 80 | 8.39, 0.53 | 9.35, 0.47 | 6.49, 0.22 | 23.8 25.8 19.1 | 71.2 |
| 88 | 11.55, 3.39 | 11.12, 0.92 | 7.40, 0.68 | 31.0 29.1 21.5 | 279 |
| 96 | 1.28, 3.14 | 9.29, 2.99 | 6.23, 0.77 | 17.9 27.1 18.5 | 670 |
| 104 | 4.52, 0.64 | 11.86, 3.39 | 6.50, 1.99 | 13.2 31.4 20.4 | 445 |
| 112 | 6.13, 0.79 | 11.75, 1.27 | 6.60, 0.46 | 18.3 30.2 19.4 | 203 |
| 120 | 4.56, 1.45 | 15.34, 1.75 | 6.89, 0.59 | 14.5 35.4 20.2 | 338 |
| 128 | 5.86, 0.43 | 17.53, 4.42 | 8.10, 0.92 | 17.3 38.7 23.2 | 414 |
| 136 | 6.77, 0.45 | 27.66, 6.69 | 6.12, 1.42 | 19.8 47.1 18.8 | 572 |
| 144 | 8.10, 0.72 | 52.13, 45.94 | 7.44, 0.46 | 23.2 63.8 21.5 | 1904 |
| 152 | 10.85, 2.31 | -37.97, 25.95 | 8.50, 0.49 | 29.2 84.3 24.0 | 4401 |
| 160 | 4.15, 15.55 | -16.12, 4.97 | 9.73, 0.85 | 45.7 87.2 26.6 | 4450 |
| 168 | 1.02, 2.07 | -8.16, 2.07 | 11.91, 1.52 | 12.4 85.8 30.6 | 2745 |
| 176 | 3.69, 0.83 | -4.08, 1.26 | 16.70, 7.31 | 10.6 79.0 39.4 | 2308 |
| 184 | 4.84, 0.60 | -1.21, 1.11 | 0.60, 7.64 | 14.3 48.0 36.1 | 2474 |
| 192 | 5.98, 0.51 | 1.58, 1.90 | 5.98, 1.99 | 17.7 9.9 19.1 | 942 |
| 200 | 7.14, 0.61 | 5.51, 5.68 | 9.66, 1.73 | 20.9 26.5 26.8 | 1246 |
| 208 | 8.67, 0.93 | -8.13, 8.55 | 14.00, 2.77 | 24.5 65.1 34.0 | 3208 |
| 216 | 11.21, 1.93 | -4.27, 1.70 | 22.20, 7.47 | 29.6 74.8 43.8 | 2872 |
| 224 | 15.18, 7.69 | -2.15, 1.44 | 28.73, 45.45 | 38.4 58.7 62.0 | 5664 |
| 232 | 13.02, 18.54 | -1.52, 0.68 | -23.21, 17.65 | 47.4 66.3 79.5 | 8331 |
| 240 | -4.15, 8.56 | -0.33, 0.69 | -10.44, 4.82 | 52.5 30.9 79.1 | 6700 |
| 248 | 0.26, 7.25 | -0.64, 2.01 | -5.73, 4.78 | 36.1 28.9 64.0 | 5829 |
| 256 | 2.06, 3.68 | -0.76, 0.49 | -3.61, 2.28 | 19.1 55.8 64.3 | 4223 |
| 264 | 2.92, 8.37 | -0.13, 0.23 | -1.35, 3.56 | 34.0 42.4 36.9 | 4175 |
| 272 | 2.85, 9.14 | 0.27, 0.15 | -0.08, 6.27 | 35.9 9.7 34.8 | 4279 |
| 280 | -3.97, 4.77 | 0.57, 0.12 | -5.69, 3.23 | 54.6 2.0 70.5 | 5634 |
| 288 | -0.10, 2.20 | 0.81, 0.09 | -3.45, 1.00 | 21.9 0.3 79.3 | 3620 |
| 296 | 3.53, 3.76 | 1.01, 0.08 | -2.14, 0.58 | 19.3 0.0 78.3 | 2996 |
| 304 | -1.61, 12.67 | 1.18, 0.07 | -1.48, 0.60 | 48.9 0.2 68.6 | 5032 |
| 312 | -5.56, 3.13 | 1.33, 0.06 | -1.01, 0.30 | 70.4 0.5 74.7 | 4556 |
| 320 | -3.10, 1.09 | 1.46, 0.05 | -0.54, 0.21 | 75.1 0.9 70.4 | 3432 |
| 328 | -1.79, 0.58 | 1.58, 0.05 | -0.18, 0.16 | 74.3 1.3 56.4 | 2526 |
| 336 | -0.99, 0.40 | 1.68, 0.05 | 0.11, 0.14 | 68.0 1.7 22.2 | 1705 |
| 344 | -0.52, 0.33 | 1.78, 0.04 | 0.33, 0.12 | 57.3 2.1 7.3 | 1257 |
| 352 | -0.12, 0.21 | 1.87, 0.04 | 0.53, 0.10 | 42.9 2.4 2.5 | 741 |
| 360 | 0.21, 0.16 | 1.95, 0.04 | 0.71, 0.08 | 13.0 2.8 0.8 | 338 |
| 368 | 0.47, 0.13 | 2.03, 0.04 | 0.86, 0.07 | 3.6 3.1 0.2 | 220 |
| 376 | 0.69, 0.11 | 2.10, 0.04 | 1.00, 0.06 | 1.0 3.4 0.0 | 169 |
| 384 | 0.87, 0.09 | 2.17, 0.03 | 1.12, 0.06 | 0.2 3.7 0.1 | 140 |
| 392 | 1.02, 0.08 | 2.24, 0.03 | 1.23, 0.05 | 0.0 3.9 0.3 | 121 |
| 400 | 1.16, 0.07 | 2.30, 0.03 | 1.32, 0.05 | 0.2 4.2 0.5 | 107 |
| 408 | 1.28, 0.06 | 2.36, 0.04 | 1.41, 0.04 | 0.4 4.5 0.7 | 97.5 |
| 416 | 1.39, 0.06 | 2.43, 0.04 | 1.49, 0.04 | 0.7 4.8 1.0 | 90.5 |
| 424 | 1.48, 0.05 | 2.49, 0.04 | 1.57, 0.04 | 1.0 5.0 1.3 | 85.5 |
| 432 | 1.57, 0.05 | 2.55, 0.04 | 1.64, 0.04 | 1.3 5.3 1.5 | 82.2 |
| 440 | 1.65, 0.04 | 2.61, 0.04 | 1.70, 0.03 | 1.6 5.5 1.8 | 80.3 |
| 448 | 1.73, 0.04 | 2.68, 0.05 | 1.77, 0.03 | 1.9 5.8 2.0 | 79.8 |
| 456 | 1.80, 0.04 | 2.74, 0.05 | 1.83, 0.03 | 2.1 6.1 2.2 | 80.7 |
| 464 | 1.87, 0.04 | 2.82, 0.06 | 1.88, 0.03 | 2.4 6.4 2.5 | 83.1 |
| 472 | 1.93, 0.04 | 2.90, 0.06 | 1.94, 0.03 | 2.7 6.8 2.7 | 87.2 |
| 480 | 1.99, 0.04 | 2.98, 0.07 | 1.99, 0.03 | 2.9 7.1 2.9 | 93.5 |
| 488 | 2.05, 0.04 | 3.08, 0.09 | 2.04, 0.03 | 3.2 7.5 3.1 | 103 |
| 496 | 2.11, 0.04 | 3.20, 0.10 | 2.10, 0.04 | 3.4 8.0 3.4 | 116 |
| 504 | 2.18, 0.04 | 3.34, 0.13 | 2.15, 0.04 | 3.7 8.6 3.6 | 135 |
| 512 | 2.24, 0.05 | 3.51, 0.18 | 2.21, 0.04 | 4.0 9.3 3.8 | 166 |
| 520 | 2.31, 0.05 | 3.74, 0.26 | 2.27, 0.05 | 4.3 10.2 4.1 | 218 |
| 528 | 2.38, 0.06 | 4.07, 0.45 | 2.33, 0.05 | 4.6 11.5 4.4 | 328 |
| 536 | 2.47, 0.07 | 4.40, 1.03 | 2.40, 0.06 | 4.9 13.3 4.7 | 647 |
| 544 | 2.56, 0.10 | 3.71, 1.47 | 2.49, 0.08 | 5.4 11.9 5.0 | 981 |
| 552 | 2.69, 0.13 | 4.01, 0.97 | 2.60, 0.11 | 5.9 11.9 5.5 | 729 |
| 560 | 2.85, 0.20 | 4.91, 1.25 | 2.74, 0.17 | 6.6 15.2 6.1 | 922 |
| 568 | 3.07, 0.39 | 6.16, 2.61 | 2.93, 0.34 | 7.7 20.5 7.1 | 1723 |
| 576 | 3.07, 0.90 | 5.97, 7.23 | 2.94, 0.77 | 8.5 30.4 7.7 | 4296 |
| 584 | 2.72, 0.76 | -1.76, 7.07 | 2.66, 0.66 | 6.9 42.7 6.4 | 6252 |
| 592 | 3.13, 0.74 | -1.87, 2.50 | 3.02, 0.65 | 8.4 44.6 7.8 | 4887 |
| 600 | 3.70, 1.44 | -0.72, 1.10 | 3.52, 1.28 | 11.9 35.9 10.9 | 4296 |
| 608 | 2.94, 3.54 | 0.03, 0.60 | 2.85, 3.14 | 18.1 17.7 16.4 | 5814 |
| 616 | 0.19, 2.39 | 0.50, 0.38 | 0.40, 2.12 | 19.8 4.0 16.5 | 5779 |
| 624 | 0.46, 0.90 | 0.83, 0.26 | 0.64, 0.79 | 7.8 0.7 5.1 | 2867 |
| 632 | 0.91, 0.43 | 1.07, 0.19 | 1.04, 0.38 | 1.2 0.2 0.8 | 1298 |
| 640 | 1.21, 0.25 | 1.24, 0.14 | 1.31, 0.22 | 0.5 0.4 0.7 | 725 |
| 648 | 1.40, 0.16 | 1.39, 0.11 | 1.48, 0.14 | 0.8 0.7 1.0 | 471 |
| 656 | 1.54, 0.11 | 1.50, 0.09 | 1.60, 0.10 | 1.2 1.1 1.4 | 336 |
| 664 | 1.65, 0.08 | 1.59, 0.08 | 1.70, 0.07 | 1.6 1.4 1.7 | 255 |
| 672 | 1.73, 0.07 | 1.67, 0.06 | 1.77, 0.06 | 1.9 1.7 2.0 | 201 |
| 680 | 1.80, 0.05 | 1.74, 0.05 | 1.83, 0.05 | 2.1 1.9 2.3 | 164 |
| 688 | 1.85, 0.04 | 1.80, 0.05 | 1.88, 0.04 | 2.3 2.1 2.4 | 137 |
| 696 | 1.90, 0.04 | 1.85, 0.04 | 1.92, 0.03 | 2.5 2.3 2.6 | 117 |
| 704 | 1.94, 0.03 | 1.90, 0.04 | 1.96, 0.03 | 2.7 2.5 2.8 | 102 |
| 712 | 1.97, 0.03 | 1.94, 0.03 | 1.99, 0.02 | 2.8 2.7 2.9 | 89.2 |
| 720 | 2.00, 0.02 | 1.97, 0.03 | 2.02, 0.02 | 3.0 2.8 3.0 | 79.2 |
| 728 | 2.03, 0.02 | 2.01, 0.03 | 2.04, 0.02 | 3.1 3.0 3.1 | 70.9 |
| 736 | 2.06, 0.02 | 2.04, 0.02 | 2.06, 0.02 | 3.2 3.1 3.2 | 64.1 |

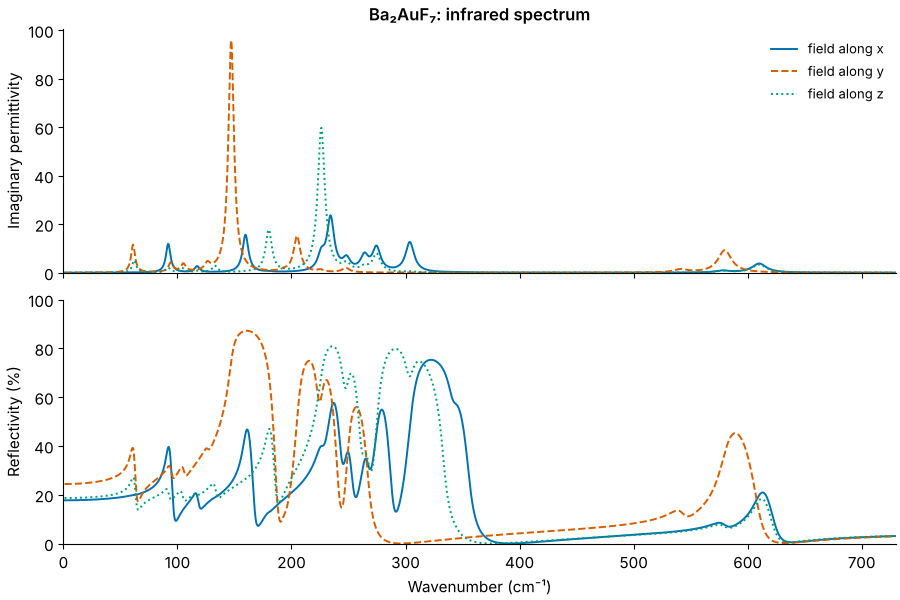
The imaginary permittivity (top) and the reflectivity at normal incidence (bottom) of polymorph S1 of Ba2AuF7, for light polarised along each Cartesian axis. Each line has an assumed width of 3 cm⁻¹ plus 2% of its frequency.

Without damping, the widest bands of negative permittivity are 304–341 cm⁻¹ along x; 147–187 cm⁻¹ along y; 304–333 cm⁻¹ along z. Each ends at any break, even a weak mode's, so the whole band can be much wider.

## Error bars

The whole strength is 1899 ± 150 km/mol per formula unit. Worked out again, it changes by 149.4 with the Born charges raised by the program's estimate of their error. With the field's response in HSE06 instead it is 1909 km/mol per formula unit, which the error bar leaves out.

The error bars are numerical, and rounded up. They leave out the functional's own error, which is usually the larger, and all effects of temperature.

## Limits

Widths are assumed. Overtones, combinations, free carriers and the shifts that a powder's grains cause are left out.
